# Infrared spectrum and reflectivity: ZnCr2CuI2Br8, polymorph F2

The nominal charges in ZnCr2CuI2Br8 are Zn +2, Cr +3, Cu +2, I -1 and Br -1.

Polymorph F2 of ZnCr2CuI2Br8 has several orderings, and each that is calculated stands for those nearest to it. At 300 K, ordering F2-53 (P1) stands for 52% of the polymorph. Orderings that stand for the other 48% weren't taken further.

## The lines

A vibration absorbs infrared light if it moves charge. Its dipole p is the sum over the atoms of the Born charge times the mass-weighted eigenvector over the root of the mass. The modes are from r²SCAN+rVV10 with a Hubbard U of 3.71 eV on Cr and 4.24 eV on Cu and the Born charges from HSE06, both in our DFT code. A line's strength, averaged over directions, is 974.88 |p|² in km/mol of cells, with p in e/√amu. For the strongest, at 236 cm⁻¹ (A), that is 974.88 × 0.34038 = 331.8 km/mol, or 165.9 for each of the cell's 2 formula units.

The log of the vibrations tells of the spins and the U.

| cm⁻¹ | µm | Symmetry | Strength (km/mol per formula unit) | Share of all (%) | Share along x, y, z (%) | Kinetic energy and motion |
| --- | --- | --- | --- | --- | --- | --- |
| 31.7 | 315.9 | A | 0.0961 | 0.0 | 13 83 4 | Br 59%, I 26% |
| 35.5 | 282.0 | A | 0.0315 | 0.0 | 68 31 1 | Br 56%, I 28% |
| 36.6 | 273.0 | A | 0.662 | 0.0 | 4 86 10 | Br 50%, I 34% |
| 41.8 | 239.3 | A | 0.703 | 0.0 | 14 86 0 | Br 55%, I 22% |
| 44.3 | 225.5 | A | 1.38 | 0.1 | 1 95 4 | Br 53%, I 20% |
| 46.9 | 213.3 | A | 0.0164 | 0.0 | 9 72 19 | Br 47%, I 43% |
| 50.4 | 198.4 | A | 0.572 | 0.0 | 16 76 8 | I 50%, Br 35% |
| 51.3 | 195.1 | A | 1.09 | 0.1 | 3 96 1 | Br 47%, I 34% |
| 52.3 | 191.3 | A | 0.0730 | 0.0 | 50 13 37 | Br 47%, I 39% |
| 54.2 | 184.4 | A | 0.827 | 0.1 | 3 96 0 | Br 58%, I 25% |
| 55.6 | 179.9 | A | 0.552 | 0.0 | 69 17 14 | Br 47%, I 39% |
| 56.9 | 175.8 | A | 0.965 | 0.1 | 8 70 22 | Br 54%, I 32% |
| 61.0 | 163.9 | A | 5.08 | 0.4 | 14 70 16 | Br 45%, Cu 27% |
| 63.5 | 157.5 | A | 1.58 | 0.1 | 19 68 13 | Br 64% |
| 63.9 | 156.4 | A | 0.0464 | 0.0 | 48 6 46 | Br 54%, I 27% |
| 67.1 | 149.0 | A | 6.88 | 0.5 | 1 97 3 | Br 52%, Cu 23% |
| 70.1 | 142.6 | A | 3.59 | 0.2 | 19 38 43 | Br 61%, I 23% |
| 71.1 | 140.7 | A | 2.74 | 0.2 | 19 62 19 | Br 58%, I 24% |
| 72.9 | 137.1 | A | 0.475 | 0.0 | 73 22 5 | Br 58%, Cu 23% |
| 74.1 | 134.9 | A | 0.222 | 0.0 | 23 75 2 | Br 67% |
| 75.5 | 132.5 | A | 2.27 | 0.2 | 46 3 51 | Br 53%, I 28% |
| 77.3 | 129.4 | A | 7.61 | 0.5 | 43 57 0 | Br 50%, Cu 28% |
| 79.3 | 126.1 | A | 7.74 | 0.5 | 0 98 2 | Br 66%, Cu 16% |
| 80.2 | 124.7 | A | 0.183 | 0.0 | 16 83 1 | Br 71% |
| 82.7 | 120.9 | A | 0.209 | 0.0 | 76 11 13 | Br 87% |
| 85.3 | 117.2 | A | 0.0694 | 0.0 | 68 3 29 | Br 69% |
| 88.8 | 112.6 | A | 0.145 | 0.0 | 89 9 1 | Br 70%, I 20% |
| 89.1 | 112.3 | A | 0.508 | 0.0 | 63 28 9 | Br 70%, I 18% |
| 90.9 | 110.1 | A | 2.67 | 0.2 | 71 26 2 | Br 54%, I 29% |
| 91.1 | 109.8 | A | 3.27 | 0.2 | 55 21 24 | Br 74% |
| 93.5 | 106.9 | A | 1.74 | 0.1 | 35 61 4 | Br 82% |
| 95.7 | 104.5 | A | 4.39 | 0.3 | 15 47 38 | Br 72% |
| 96.2 | 103.9 | A | 0.951 | 0.1 | 20 39 41 | Br 82% |
| 99.8 | 100.2 | A | 0.150 | 0.0 | 47 31 22 | Br 80% |
| 103.0 | 97.1 | A | 2.86 | 0.2 | 30 42 28 | Br 75% |
| 104.3 | 95.9 | A | 3.32 | 0.2 | 5 2 93 | Br 64%, I 25% |
| 106.3 | 94.1 | A | 2.22 | 0.2 | 0 2 98 | Br 64%, I 22% |
| 108.3 | 92.4 | A | 0.536 | 0.0 | 34 40 26 | Br 88% |
| 110.5 | 90.5 | A | 4.77 | 0.3 | 32 57 11 | Br 54%, I 36% |
| 114.6 | 87.2 | A | 2.83 | 0.2 | 66 34 0 | Br 60%, I 27% |
| 116.0 | 86.2 | A | 8.10 | 0.6 | 19 40 41 | Br 71%, I 17% |
| 117.5 | 85.1 | A | 8.16 | 0.6 | 37 16 46 | Br 68%, I 17% |
| 117.8 | 84.9 | A | 3.02 | 0.2 | 37 48 14 | Br 74%, I 17% |
| 123.4 | 81.1 | A | 0.0095 | 0.0 | 44 47 9 | Br 71%, I 25% |
| 128.4 | 77.9 | A | 1.26 | 0.1 | 0 11 89 | Br 80%, I 16% |
| 131.2 | 76.2 | A | 2.43 | 0.2 | 2 51 47 | Br 88% |
| 132.4 | 75.5 | A | 0.170 | 0.0 | 0 80 20 | Br 85% |
| 135.8 | 73.7 | A | 0.658 | 0.0 | 5 32 63 | Br 90% |
| 138.8 | 72.0 | A | 3.91 | 0.3 | 8 24 69 | Br 66%, I 31% |
| 141.1 | 70.9 | A | 0.554 | 0.0 | 1 46 53 | Br 92% |
| 143.6 | 69.6 | A | 1.54 | 0.1 | 14 85 1 | Br 93% |
| 145.2 | 68.8 | A | 2.53 | 0.2 | 27 68 5 | Br 98% |
| 149.2 | 67.0 | A | 1.29 | 0.1 | 60 16 24 | Br 88% |
| 151.2 | 66.1 | A | 4.87 | 0.3 | 7 18 75 | Br 92% |
| 158.0 | 63.3 | A | 0.575 | 0.0 | 0 53 47 | Br 95% |
| 160.4 | 62.4 | A | 0.234 | 0.0 | 8 32 60 | Br 97% |
| 161.9 | 61.8 | A | 0.668 | 0.0 | 1 1 98 | Br 97% |
| 170.4 | 58.7 | A | 45.3 | 3.1 | 0 0 100 | Br 55%, Cu 20% |
| 171.8 | 58.2 | A | 21.9 | 1.5 | 0 60 39 | Br 40%, Cu 34%, Zn 18% |
| 173.4 | 57.7 | A | 38.8 | 2.7 | 2 19 79 | Br 48%, Cu 24%, I 17% |
| 174.4 | 57.3 | A | 28.5 | 2.0 | 0 0 99 | Cu 58%, Br 23%, I 15%; stretches Cu–Br |
| 180.7 | 55.4 | A | 0.264 | 0.0 | 37 12 51 | Br 60%, Zn 36%; stretches Zn–Br |
| 184.3 | 54.3 | A | 2.92 | 0.2 | 13 76 11 | Br 92% |
| 210.5 | 47.5 | A | 43.1 | 3.0 | 24 22 55 | Cu 66%, Br 22%; stretches Cu–Br |
| 215.6 | 46.4 | A | 104 | 7.2 | 7 81 12 | Zn 43%, Br 41%; stretches Zn–Br |
| 221.4 | 45.2 | A | 42.7 | 3.0 | 14 25 61 | Cu 60%, Br 34%; stretches Cu–Br |
| 225.4 | 44.4 | A | 111 | 7.7 | 53 0 47 | Zn 48%, Br 30%; stretches Zn–Br |
| 229.0 | 43.7 | A | 117 | 8.1 | 0 72 27 | Cr 48%, Br 25%, Zn 21% |
| 229.3 | 43.6 | A | 141 | 9.8 | 32 67 2 | Cr 40%, Br 29%, Zn 27%; stretches Zn–Br |
| 236.4 | 42.3 | A | 166 | 11.5 | 6 83 11 | Cr 78%, Br 20% |
| 240.3 | 41.6 | A | 46.7 | 3.2 | 1 22 77 | Cr 43%, Zn 27%, Br 26%; stretches Zn–Br |
| 242.1 | 41.3 | A | 30.7 | 2.1 | 21 78 1 | Cr 64%, Br 21% |
| 247.3 | 40.4 | A | 9.88 | 0.7 | 30 14 56 | Cr 62%, Br 19% |
| 250.8 | 39.9 | A | 6.49 | 0.4 | 1 92 7 | Cr 67% |
| 259.7 | 38.5 | A | 85.0 | 5.9 | 1 78 21 | Cr 77%, Br 19% |
| 262.0 | 38.2 | A | 39.2 | 2.7 | 27 10 63 | Cr 81%, Br 16% |
| 264.5 | 37.8 | A | 27.2 | 1.9 | 5 0 95 | Cr 61%, Br 22%, Zn 16% |
| 271.2 | 36.9 | A | 35.6 | 2.5 | 0 59 41 | Cr 83%, Br 16% |
| 272.0 | 36.8 | A | 89.1 | 6.2 | 37 3 60 | Cr 79%, Br 19% |
| 275.9 | 36.2 | A | 30.4 | 2.1 | 72 14 14 | Cr 79%, Br 18% |
| 282.7 | 35.4 | A | 64.0 | 4.4 | 98 0 2 | Cr 79%, Br 20% |

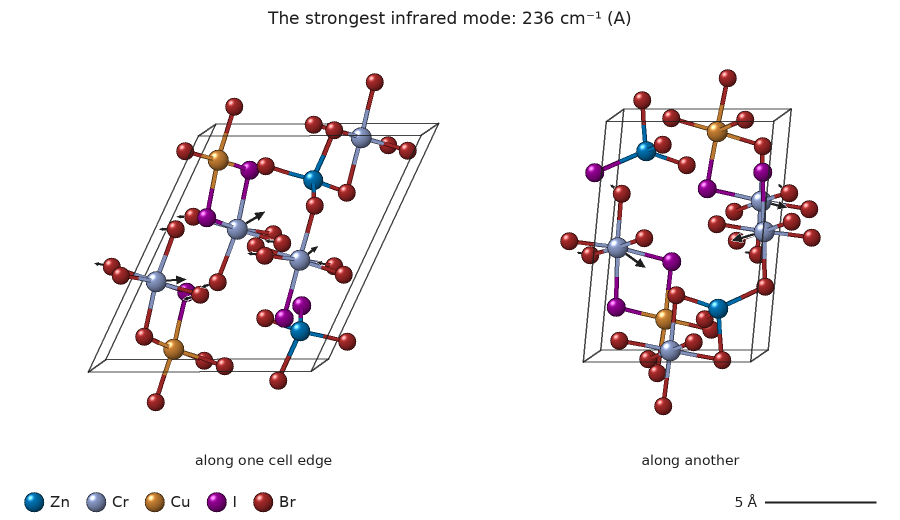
The strongest infrared mode of ordering F2-53 (P1), at 236 cm⁻¹ (A). Its kinetic energy and motion: Cr 78%, Br 20%. The arrows give the atoms' displacements, much enlarged and seen along two edges of the cell. Those under 15% of the largest are left out.

## The spectrum

A line's oscillator tensor is S(αβ) = 4π(e²/4πε₀) p(α) p(β)/V, with e²/4πε₀ = 14.400 eV Å and V = 808.88 Å³, times 521.47² to put it in cm⁻². With ε∞, from the permittivity's run, in the last row:

| cm⁻¹ | S xx | yy | zz | yz | xz | xy |
| --- | --- | --- | --- | --- | --- | --- |
| 31.7 | 2 | 10 | 0 | -2 | 1 | -4 |
| 35.5 | 3 | 1 | 0 | 0 | 0 | 2 |
| 36.6 | 4 | 71 | 8 | -24 | -5 | 16 |
| 41.8 | 12 | 75 | 0 | -5 | -2 | 30 |
| 44.3 | 1 | 163 | 8 | -35 | -3 | 15 |
| 46.9 | 0 | 1 | 0 | -1 | 0 | -1 |
| 50.4 | 12 | 54 | 6 | -18 | 8 | -25 |
| 51.3 | 5 | 130 | 1 | -13 | 2 | -24 |
| 52.3 | 5 | 1 | 3 | 2 | 4 | 2 |
| 54.2 | 3 | 99 | 0 | 6 | 1 | 18 |
| 55.6 | 48 | 11 | 10 | -10 | -21 | 23 |
| 56.9 | 10 | 85 | 26 | -47 | -16 | 29 |
| 61.0 | 90 | 442 | 102 | -212 | -96 | 199 |
| 63.5 | 38 | 134 | 25 | -58 | -31 | 71 |
| 63.9 | 3 | 0 | 3 | -1 | -3 | 1 |
| 67.1 | 4 | 831 | 23 | -138 | -10 | 61 |
| 70.1 | 84 | 172 | 193 | -182 | -127 | 120 |
| 71.1 | 65 | 211 | 66 | -118 | -66 | 117 |
| 72.9 | 43 | 13 | 3 | -6 | 12 | -24 |
| 74.1 | 6 | 21 | 1 | -4 | -2 | 11 |
| 75.5 | 132 | 8 | 144 | 33 | -138 | -32 |
| 77.3 | 404 | 544 | 2 | -31 | -26 | 469 |
| 79.3 | 1 | 945 | 20 | 137 | 5 | 32 |
| 80.2 | 4 | 19 | 0 | 2 | -1 | -8 |
| 82.7 | 20 | 3 | 3 | 3 | 8 | 7 |
| 85.3 | 6 | 0 | 3 | 1 | -4 | -1 |
| 88.8 | 16 | 2 | 0 | -1 | -2 | 5 |
| 89.1 | 40 | 18 | 6 | -10 | 15 | -27 |
| 90.9 | 237 | 88 | 8 | -26 | -43 | 145 |
| 91.1 | 226 | 86 | 97 | 91 | -148 | -139 |
| 93.5 | 76 | 132 | 10 | 36 | -27 | -100 |
| 95.7 | 83 | 256 | 209 | 231 | -132 | -146 |
| 96.2 | 23 | 47 | 49 | 48 | 34 | 33 |
| 99.8 | 9 | 6 | 4 | -5 | 6 | -7 |
| 103.0 | 108 | 148 | 101 | -122 | 104 | -126 |
| 104.3 | 19 | 9 | 387 | 58 | -86 | -13 |
| 106.3 | 0 | 5 | 272 | -36 | -4 | 1 |
| 108.3 | 23 | 27 | 17 | -21 | 20 | -25 |
| 110.5 | 190 | 337 | 68 | -151 | 113 | -253 |
| 114.6 | 234 | 119 | 1 | -9 | 13 | -167 |
| 116.0 | 191 | 401 | 419 | 410 | -283 | -277 |
| 117.5 | 380 | 165 | 473 | 279 | -424 | -250 |
| 117.8 | 141 | 182 | 53 | 98 | -87 | -161 |
| 123.4 | 1 | 1 | 0 | 0 | 0 | -1 |
| 128.4 | 0 | 18 | 140 | 50 | -6 | -2 |
| 131.2 | 6 | 154 | 142 | 148 | -30 | -31 |
| 132.4 | 0 | 17 | 4 | 9 | 0 | 0 |
| 135.8 | 4 | 26 | 52 | -37 | -14 | 10 |
| 138.8 | 37 | 116 | 335 | -197 | -111 | 65 |
| 141.1 | 0 | 32 | 37 | -34 | -4 | 3 |
| 143.6 | 27 | 163 | 1 | 15 | -6 | -66 |
| 145.2 | 86 | 213 | 17 | -59 | 38 | -135 |
| 149.2 | 96 | 26 | 39 | -32 | -61 | 50 |
| 151.2 | 43 | 108 | 457 | -222 | 140 | -68 |
| 158.0 | 0 | 38 | 33 | 36 | -3 | -3 |
| 160.4 | 2 | 9 | 18 | 13 | 6 | 5 |
| 161.9 | 1 | 1 | 82 | 9 | 7 | 1 |
| 170.4 | 22 | 2 | 5627 | -94 | -353 | 6 |
| 171.8 | 11 | 1648 | 1076 | -1332 | 107 | -133 |
| 173.4 | 92 | 920 | 3831 | 1877 | -594 | -291 |
| 174.4 | 13 | 18 | 3528 | 250 | -216 | -15 |
| 180.7 | 12 | 4 | 17 | -8 | -14 | 7 |
| 184.3 | 47 | 277 | 41 | 107 | 44 | 114 |
| 210.5 | 1270 | 1159 | 2952 | -1850 | 1936 | -1213 |
| 215.6 | 932 | 10449 | 1553 | 4028 | -1203 | -3121 |
| 221.4 | 755 | 1332 | 3241 | -2078 | 1564 | -1003 |
| 225.4 | 7377 | 3 | 6523 | 144 | -6937 | -153 |
| 229.0 | 70 | 10613 | 3961 | -6483 | 528 | -864 |
| 229.3 | 5591 | 11739 | 267 | 1771 | -1222 | -8101 |
| 236.4 | 1189 | 17228 | 2289 | 6280 | 1650 | 4526 |
| 240.3 | 63 | 1258 | 4513 | -2382 | -533 | 282 |
| 242.1 | 810 | 2987 | 31 | -306 | 159 | -1556 |
| 247.3 | 369 | 178 | 686 | 349 | -503 | -256 |
| 250.8 | 11 | 744 | 56 | 204 | 24 | 89 |
| 259.7 | 122 | 8265 | 2223 | -4287 | -521 | 1005 |
| 262.0 | 1308 | 503 | 3084 | -1245 | 2008 | -811 |
| 264.5 | 164 | 7 | 3228 | 154 | 727 | 35 |
| 271.2 | 2 | 2626 | 1810 | -2180 | 58 | -70 |
| 272.0 | 4141 | 333 | 6644 | 1487 | 5245 | 1174 |
| 275.9 | 2735 | 529 | 528 | -529 | 1202 | -1203 |
| 282.7 | 7824 | 2 | 155 | -16 | -1103 | 114 |
| ε∞ | 4.256 | 4.568 | 5.225 | 0.050 | 0.012 | -0.414 |

Each line is a damped oscillator, which adds S/(ω₀² − ω² − iγω) to ε∞. A harmonic calculation gives no γ, so for drawing and tabulating the curves it is set to 3 cm⁻¹ plus 2% of ω₀, which is a setting and not a result. The peaks' heights rest on that, and their areas don't. With the complex index N = √ε, the reflectivity at normal incidence is |(N − 1)/(N + 1)|² and the absorption coefficient is 4πω Im N, with ω in cm⁻¹. Where a line is strong enough for its longitudinal frequency to lie well above it compared with the damping, the real part of the permittivity along its polarisation is negative over much of the range between the two, so light of that polarisation is strongly reflected there (a reststrahlen band), with a peak reflectivity that depends on the assumed damping. The permittivity has off-diagonal entries, which mix the polarisations, so these curves from its diagonal are approximate.

| cm⁻¹ | ε xx (real, imaginary) | ε yy (real, imaginary) | ε zz (real, imaginary) | Reflectivity along x, y, z (%) | Mean absorption (cm⁻¹) |
| --- | --- | --- | --- | --- | --- |
| 4 | 5.24, 0.00 | 7.16, 0.01 | 6.86, 0.00 | 15.4 20.8 20.0 | 0.0314 |
| 8 | 5.25, 0.00 | 7.18, 0.01 | 6.86, 0.00 | 15.4 20.8 20.0 | 0.129 |
| 12 | 5.26, 0.00 | 7.21, 0.02 | 6.87, 0.01 | 15.4 20.9 20.0 | 0.303 |
| 16 | 5.27, 0.01 | 7.26, 0.03 | 6.88, 0.01 | 15.4 21.0 20.1 | 0.577 |
| 20 | 5.28, 0.01 | 7.32, 0.04 | 6.90, 0.01 | 15.5 21.2 20.1 | 1.00 |
| 24 | 5.30, 0.01 | 7.42, 0.06 | 6.91, 0.01 | 15.5 21.4 20.2 | 1.70 |
| 28 | 5.32, 0.02 | 7.56, 0.11 | 6.94, 0.02 | 15.6 21.8 20.2 | 3.20 |
| 32 | 5.35, 0.04 | 7.73, 0.26 | 6.97, 0.03 | 15.7 22.2 20.3 | 8.18 |
| 36 | 5.37, 0.07 | 7.91, 0.67 | 7.00, 0.08 | 15.8 22.7 20.4 | 22.6 |
| 40 | 5.41, 0.08 | 7.96, 0.66 | 7.01, 0.05 | 15.9 22.8 20.4 | 24.1 |
| 44 | 5.41, 0.09 | 7.64, 1.35 | 7.06, 0.09 | 15.9 22.4 20.5 | 51.4 |
| 48 | 5.52, 0.10 | 7.69, 0.76 | 7.12, 0.08 | 16.2 22.2 20.7 | 35.0 |
| 52 | 5.57, 0.20 | 7.62, 1.30 | 7.20, 0.13 | 16.4 22.4 20.9 | 66.1 |
| 56 | 5.55, 0.37 | 7.81, 1.27 | 7.30, 0.27 | 16.4 22.8 21.2 | 83.4 |
| 60 | 5.63, 0.46 | 8.34, 2.18 | 7.34, 0.48 | 16.7 24.6 21.3 | 141 |
| 64 | 5.44, 0.41 | 7.61, 2.31 | 7.14, 0.41 | 16.1 23.2 20.8 | 155 |
| 68 | 5.75, 0.45 | 6.15, 3.48 | 7.39, 0.60 | 17.0 22.1 21.5 | 251 |
| 72 | 5.65, 0.83 | 5.80, 2.07 | 6.79, 0.76 | 16.9 18.8 20.0 | 224 |
| 76 | 5.47, 1.46 | 6.97, 2.61 | 6.71, 0.61 | 17.1 22.3 19.7 | 291 |
| 80 | 4.58, 0.71 | 4.12, 3.31 | 6.82, 0.27 | 13.5 18.3 19.9 | 328 |
| 84 | 5.04, 0.41 | 4.54, 0.92 | 7.07, 0.19 | 14.8 13.6 20.6 | 120 |
| 88 | 5.48, 0.72 | 5.48, 0.68 | 7.33, 0.28 | 16.4 16.3 21.2 | 128 |
| 92 | 4.68, 1.22 | 5.70, 1.00 | 7.39, 0.52 | 14.4 17.2 21.4 | 225 |
| 96 | 4.55, 0.63 | 5.43, 1.08 | 7.29, 0.80 | 13.4 16.5 21.3 | 211 |
| 100 | 4.82, 0.37 | 5.65, 0.55 | 7.47, 0.62 | 14.1 16.8 21.7 | 131 |
| 104 | 4.92, 0.44 | 5.86, 0.60 | 7.40, 1.37 | 14.4 17.4 21.9 | 207 |
| 108 | 5.17, 0.47 | 6.25, 0.68 | 6.77, 0.93 | 15.3 18.5 20.1 | 190 |
| 112 | 5.18, 0.78 | 6.11, 1.00 | 7.18, 0.74 | 15.5 18.4 21.0 | 239 |
| 116 | 4.82, 1.35 | 5.86, 1.44 | 7.16, 1.52 | 15.1 18.1 21.5 | 429 |
| 120 | 4.04, 0.69 | 5.31, 0.71 | 6.33, 0.83 | 11.6 15.8 18.8 | 245 |
| 124 | 4.34, 0.24 | 5.73, 0.33 | 6.80, 0.42 | 12.4 16.9 19.9 | 107 |
| 128 | 4.56, 0.14 | 6.06, 0.33 | 7.12, 0.53 | 13.1 17.9 20.8 | 106 |
| 132 | 4.71, 0.11 | 6.13, 0.43 | 7.17, 0.54 | 13.6 18.1 20.9 | 118 |
| 136 | 4.83, 0.12 | 6.31, 0.37 | 7.43, 0.57 | 14.0 18.6 21.6 | 116 |
| 140 | 4.90, 0.15 | 6.44, 0.47 | 7.36, 0.68 | 14.3 19.0 21.4 | 147 |
| 144 | 4.96, 0.22 | 6.47, 0.63 | 7.65, 0.48 | 14.5 19.1 22.0 | 156 |
| 148 | 4.93, 0.23 | 6.41, 0.45 | 8.10, 0.64 | 14.4 18.9 23.1 | 157 |
| 152 | 4.89, 0.18 | 6.57, 0.38 | 8.13, 0.92 | 14.3 19.3 23.3 | 175 |
| 156 | 4.98, 0.10 | 6.83, 0.31 | 8.63, 0.77 | 14.5 20.0 24.3 | 139 |
| 160 | 5.07, 0.08 | 7.12, 0.35 | 9.48, 1.10 | 14.8 20.7 26.2 | 176 |
| 164 | 5.16, 0.09 | 7.51, 0.49 | 10.74, 2.01 | 15.1 21.7 28.9 | 283 |
| 168 | 5.26, 0.11 | 8.03, 1.03 | 12.25, 5.41 | 15.4 23.1 33.5 | 677 |
| 172 | 5.31, 0.18 | 7.34, 2.39 | 7.26, 10.09 | 15.6 22.7 36.3 | 1501 |
| 176 | 5.32, 0.16 | 6.25, 1.30 | 1.23, 6.34 | 15.6 19.0 31.1 | 1408 |
| 180 | 5.43, 0.14 | 6.82, 0.69 | 2.40, 2.26 | 16.0 20.1 12.0 | 628 |
| 184 | 5.53, 0.17 | 7.24, 0.68 | 3.83, 1.15 | 16.3 21.1 11.6 | 349 |
| 188 | 5.65, 0.16 | 7.59, 0.55 | 4.78, 0.75 | 16.6 21.9 14.2 | 239 |
| 192 | 5.82, 0.18 | 8.12, 0.54 | 5.51, 0.60 | 17.2 23.2 16.4 | 209 |
| 196 | 6.03, 0.23 | 8.73, 0.64 | 6.16, 0.58 | 17.8 24.5 18.2 | 224 |
| 200 | 6.30, 0.32 | 9.49, 0.87 | 6.81, 0.69 | 18.5 26.1 20.0 | 281 |
| 204 | 6.67, 0.52 | 10.51, 1.33 | 7.59, 1.02 | 19.6 28.2 22.1 | 419 |
| 208 | 7.09, 1.06 | 11.87, 2.50 | 8.33, 2.10 | 20.9 30.9 24.5 | 801 |
| 212 | 6.91, 1.61 | 12.80, 5.12 | 7.53, 3.05 | 20.9 33.9 24.0 | 1377 |
| 216 | 7.13, 1.91 | 9.80, 8.46 | 7.66, 3.16 | 21.7 34.8 24.4 | 1962 |
| 220 | 7.85, 2.74 | 8.98, 6.03 | 8.21, 4.30 | 24.2 30.5 26.9 | 1998 |
| 224 | 7.50, 5.54 | 11.57, 7.23 | 6.99, 6.26 | 28.1 34.7 28.9 | 2877 |
| 228 | 3.74, 6.27 | 10.74, 14.51 | 4.07, 6.09 | 27.7 43.0 27.1 | 4319 |
| 232 | 1.70, 3.73 | 2.97, 13.22 | 3.34, 3.91 | 19.9 43.4 19.7 | 4223 |
| 236 | 2.30, 2.22 | 0.61, 13.58 | 4.13, 3.73 | 11.7 46.5 19.7 | 4019 |
| 240 | 2.73, 1.54 | -3.43, 8.74 | 3.31, 4.00 | 9.4 50.1 20.1 | 3972 |
| 244 | 3.04, 1.15 | -2.81, 4.90 | 2.78, 2.44 | 9.0 47.2 13.2 | 3124 |
| 248 | 3.42, 0.84 | -0.87, 2.99 | 3.56, 1.70 | 9.7 32.0 12.1 | 2156 |
| 252 | 3.88, 0.66 | 0.69, 2.59 | 4.46, 1.45 | 11.0 17.3 14.2 | 1587 |
| 256 | 4.40, 0.73 | 2.00, 3.30 | 5.48, 2.01 | 12.9 17.3 17.9 | 1672 |
| 260 | 4.77, 1.15 | 0.61, 4.89 | 5.52, 3.62 | 14.6 28.1 21.4 | 2684 |
| 264 | 4.77, 1.41 | -0.52, 2.87 | 4.04, 4.18 | 15.0 28.2 21.1 | 2843 |
| 268 | 5.24, 1.83 | 0.38, 2.07 | 3.65, 3.80 | 17.0 16.4 19.5 | 2496 |
| 272 | 4.82, 3.08 | 0.29, 2.09 | 2.18, 4.58 | 18.8 17.3 22.9 | 3221 |
| 276 | 3.83, 3.17 | 0.30, 1.29 | 0.90, 2.54 | 17.5 12.6 15.9 | 2795 |
| 280 | 3.51, 3.39 | 0.74, 0.73 | 1.47, 1.24 | 17.9 3.9 5.7 | 1981 |
| 284 | 1.56, 3.45 | 1.20, 0.47 | 2.05, 0.72 | 18.8 1.3 4.4 | 1800 |
| 288 | 1.18, 1.58 | 1.56, 0.34 | 2.49, 0.46 | 8.4 1.6 5.4 | 1095 |
| 292 | 1.74, 0.77 | 1.85, 0.26 | 2.83, 0.32 | 3.6 2.5 6.6 | 583 |
| 296 | 2.18, 0.45 | 2.08, 0.21 | 3.08, 0.24 | 4.1 3.4 7.6 | 365 |
| 300 | 2.48, 0.30 | 2.27, 0.18 | 3.29, 0.19 | 5.2 4.2 8.4 | 259 |
| 304 | 2.71, 0.22 | 2.44, 0.15 | 3.45, 0.15 | 6.0 4.8 9.0 | 198 |
| 308 | 2.88, 0.16 | 2.58, 0.13 | 3.59, 0.13 | 6.7 5.4 9.6 | 159 |
| 312 | 3.02, 0.13 | 2.71, 0.11 | 3.70, 0.11 | 7.3 6.0 10.0 | 132 |
| 316 | 3.13, 0.11 | 2.82, 0.10 | 3.80, 0.09 | 7.7 6.4 10.4 | 112 |
| 320 | 3.22, 0.09 | 2.91, 0.09 | 3.89, 0.08 | 8.1 6.8 10.7 | 96.7 |
| 324 | 3.29, 0.08 | 3.00, 0.08 | 3.97, 0.07 | 8.4 7.2 11.0 | 84.8 |
| 328 | 3.36, 0.06 | 3.08, 0.07 | 4.04, 0.06 | 8.7 7.5 11.3 | 75.3 |
| 332 | 3.42, 0.06 | 3.16, 0.07 | 4.10, 0.06 | 8.9 7.8 11.5 | 67.5 |

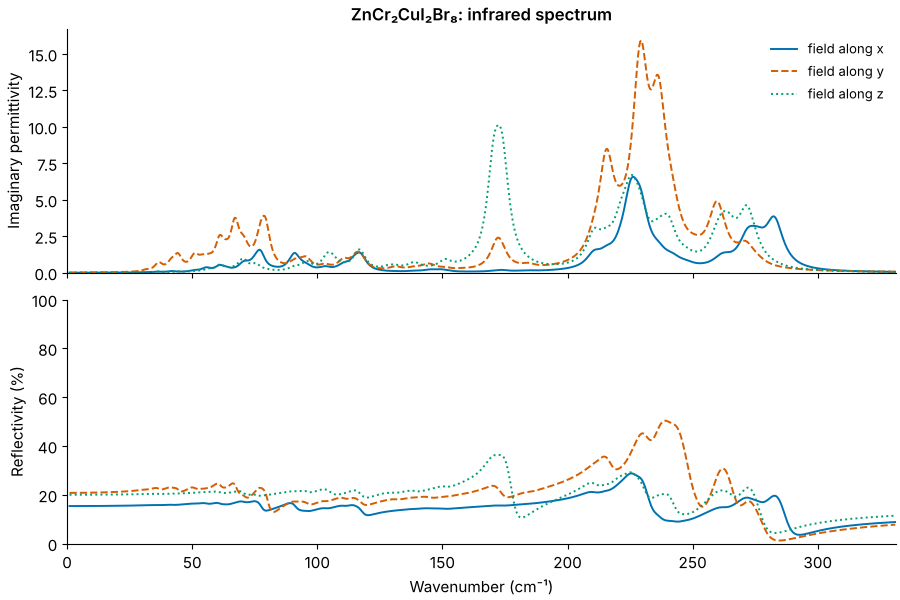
The imaginary permittivity (top) and the reflectivity at normal incidence (bottom) of ordering F2-53 (P1), for light polarised along each Cartesian axis. Each line has an assumed width of 3 cm⁻¹ plus 2% of its frequency.

Without damping, the widest bands of negative permittivity are 283–288 cm⁻¹ along x; 260–267 cm⁻¹ along y; 175–178 cm⁻¹ along z. The widest bands were found on a grid that stops at some weak modes' narrow breaks and steps over others; with no break under 0.5 cm⁻¹ ending one, the widest is 242–249 cm⁻¹ along y; only bands with an end that moves by over 3% are named, and only for this ordering.

## Error bars

The whole strength is 1443 ± 2 km/mol per formula unit. Worked out again, it changes by 1.6 with the field's response from the other k-mesh.

The error bars are numerical, and rounded up. They leave out the functional's own error, which is usually the larger, and all effects of temperature.

## Limits

Widths are assumed. Overtones, combinations, free carriers and the shifts that a powder's grains cause are left out.
